# The search for the structures of Zn3BP3O12

The nominal charges in Zn3BP3O12 are Zn +2, B +3, P +5 and O -2. A search relaxed 34456 starts, in cells of up to 57 atoms, and found 3637 distinct states, numbered from the lowest. These energies come from a learned interatomic potential, not from DFT, and are for static structures at zero pressure. They are in meV per atom above the lowest state. A structure is given by its space group, its conventional cell in Å and degrees, and one atom of each site, with its Wyckoff position and fractional coordinates. Wave vectors and meshes refer to the primitive cell that was calculated, which isn't always the one printed. An atom's neighbours are those within 1.2 times the distance of its nearest, with each distance scaled by the two atoms' covalent radii, and any within the sum of those radii.

## The course of the search

Of the states, 6 lie within 5 meV/atom of the lowest, 20 within 10, 179 within 25, 913 within 50 and 2494 within 100. After the first search, 3 more lineages each began from starts of their own, and then all were merged. Before the merger the first search ended at +2.6 meV/atom, and the others at 0.0, +2.3 and +2.3. No start reached the lowest state directly: it came from changing or reordering another, so a lower state may well exist. Within 50 meV/atom of it, starts reached 911 states, 559 of them only once and 92 twice. By the Chao1 estimate about 1677 more in that range were missed.

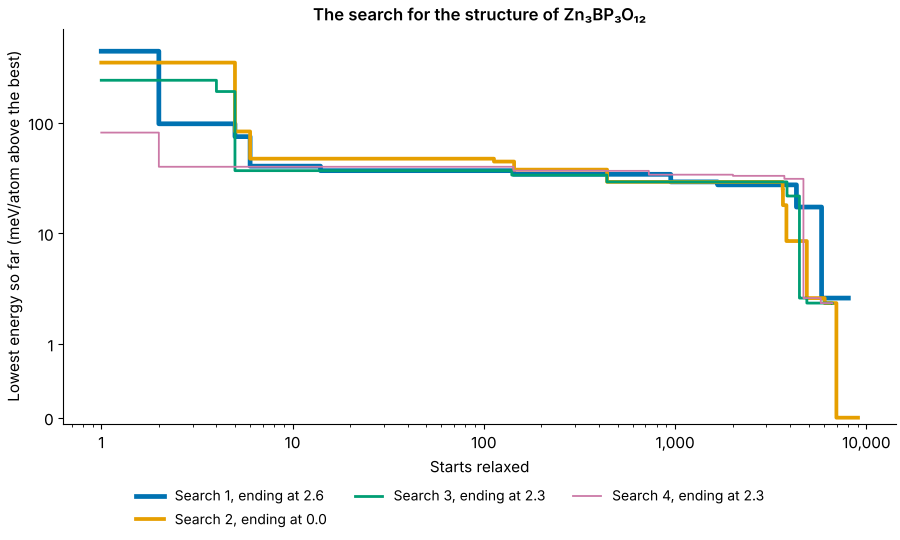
The lowest energy against the number of starts in 4 independent searches, which ended at 2.6, 0.0, 2.3 and 2.3 meV/atom above the lowest state. They were then merged, and 3,960 more starts, not shown, found nothing lower. The energy axis is linear up to 1 meV/atom and logarithmic above.

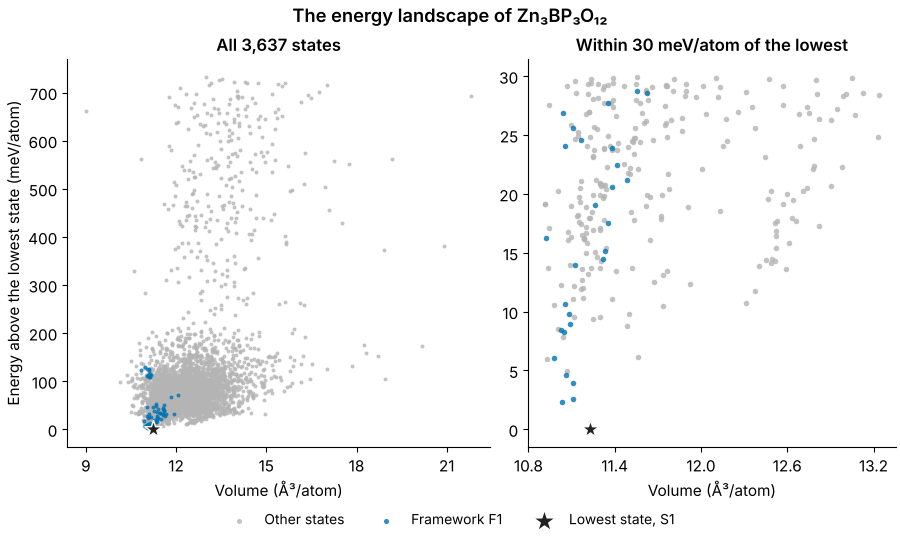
The energy and volume of the 3,637 states that the search relaxed fully, of which 267 lie within 30 meV/atom of the lowest. The lowest, S1, has space group Cc and 11.23 Å³/atom. Only the lower starts were followed to the end, so high states are under-counted. A framework's colour marks any state that loosely matches its geometry, in a cell of any size.

## The low-lying structures

S1, with 38 atoms in the cell that was calculated:
Cc; a 7.144, b 14.000, c 8.690, α 90.0, β 100.9, γ 90.0
Zn 4a 0.020 0.481 0.694
Zn 4a 0.687 0.220 0.549
Zn 4a 0.301 0.300 0.669
B 4a 0.154 0.001 0.926
P 4a 0.931 0.014 0.637
P 4a 0.814 0.335 0.879
P 4a 0.418 0.146 0.910
O 4a 0.046 0.308 0.545
O 4a 0.329 0.059 0.994
O 4a 0.992 0.032 0.992
O 4a 0.404 0.242 0.498
O 4a 0.292 0.443 0.690
O 4a 0.505 0.107 0.778
O 4a 0.987 0.388 0.846
O 4a 0.679 0.297 0.737
O 4a 0.697 0.402 0.968
O 4a 0.260 0.220 0.850
O 4a 0.119 0.019 0.760
O 4a 0.839 0.109 0.605
Zn has 4 O at 1.90–2.08 Å; B has 4 O at 1.44–1.52 Å; P has 4 O at 1.48–1.61 Å.
Volume 11.23 Å³/atom. Energy 0.0 meV/atom.
By those neighbours, the Zn polyhedra share corners with one another and form chains; no two B share an anion; no two P share an anion. All the bonds between cations and anions together form a three-dimensional network.

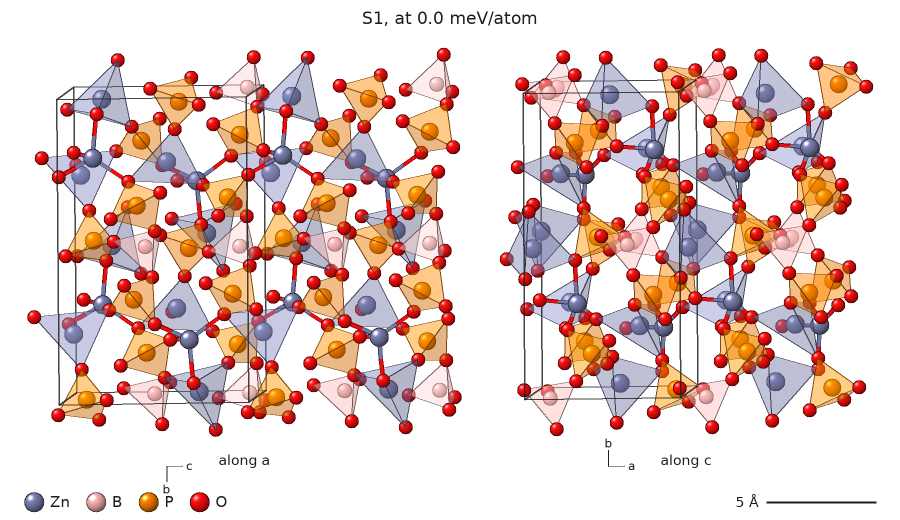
S1, at 0.0 meV/atom, seen along a (left) and along c (right), with its conventional cell outlined. Polyhedra are drawn round Zn, B and P where four to nine neighbours enclose it.

S2, with 57 atoms in the cell that was calculated:
P1; a 4.496, b 12.238, c 12.255, α 104.3, β 99.1, γ 100.0
Zn 0.835 0.570 0.018
Zn 0.759 0.819 0.936
Zn 0.855 0.288 0.882
Zn 0.185 0.282 0.334
Zn 0.064 0.510 0.261
Zn 0.190 0.961 0.219
Zn 0.560 0.939 0.693
Zn 0.418 0.172 0.560
Zn 0.554 0.657 0.583
B 0.413 0.166 0.003
B 0.751 0.839 0.342
B 0.090 0.513 0.684
P 0.578 0.429 0.756
P 0.468 0.735 0.123
P 0.433 0.386 0.106
P 0.902 0.085 0.079
P 0.797 0.433 0.464
P 0.781 0.072 0.399
P 0.255 0.773 0.432
P 0.175 0.108 0.771
P 0.154 0.748 0.768
O 0.200 0.385 0.004
O 0.230 0.631 0.124
O 0.933 0.960 0.063
O 0.081 0.143 0.001
O 0.740 0.762 0.230
O 0.577 0.278 0.079
O 0.624 0.701 0.019
O 0.345 0.841 0.123
O 0.712 0.490 0.133
O 0.038 0.728 0.872
O 0.271 0.467 0.762
O 0.730 0.439 0.881
O 0.535 0.084 0.307
O 0.552 0.328 0.457
O 0.225 0.646 0.385
O 0.438 0.841 0.363
O 0.072 0.450 0.567
O 0.898 0.958 0.340
O 0.941 0.405 0.357
O 0.681 0.543 0.475
O 0.070 0.169 0.435
O 0.305 0.392 0.215
O 0.556 0.078 0.036
O 0.031 0.147 0.202
O 0.917 0.770 0.680
O 0.968 0.005 0.787
O 0.549 0.307 0.689
O 0.781 0.516 0.710
O 0.452 0.165 0.884
O 0.261 0.636 0.701
O 0.342 0.068 0.674
O 0.013 0.203 0.758
O 0.455 0.843 0.807
O 0.664 0.060 0.506
O 0.943 0.809 0.431
O 0.424 0.804 0.558
Zn has 4 or 5 O at 1.90–2.29 Å; B has 4 O at 1.43–1.51 Å; P has 4 O at 1.49–1.62 Å.
Volume 11.03 Å³/atom. Energy +2.3 meV/atom.
By those neighbours, the Zn polyhedra share corners and edges with one another and form chains; no two B share an anion; no two P share an anion. All the bonds between cations and anions together form a three-dimensional network.

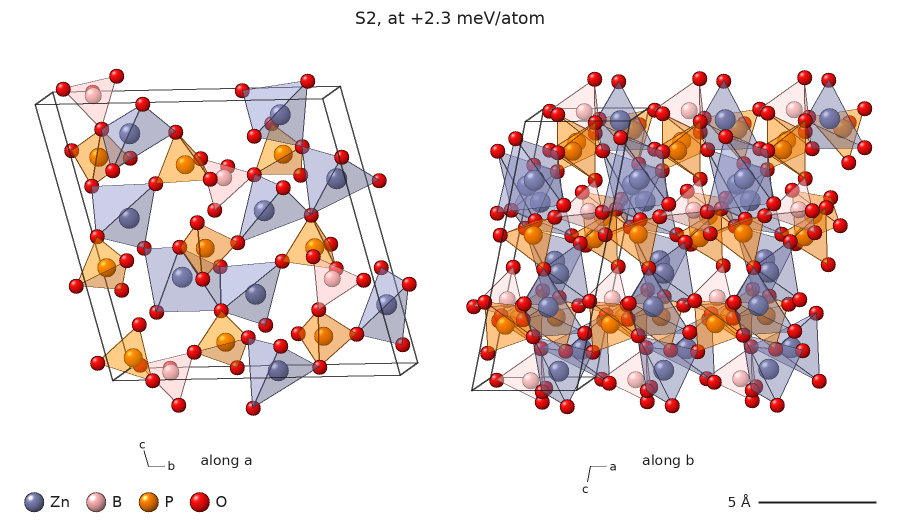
S2, at +2.3 meV/atom, seen along a (left) and along b (right), with its conventional cell outlined. Polyhedra are drawn round Zn, B and P.

S3, with 19 atoms in the cell that was calculated:
P1; a 4.504, b 6.677, c 7.886, α 66.7, β 89.0, γ 76.6
Zn 0.628 0.429 0.105
Zn 0.751 0.496 0.491
Zn 0.795 0.919 0.631
B 0.191 0.090 0.061
P 0.774 0.852 0.066
P 0.235 0.156 0.380
P 0.249 0.446 0.764
O 0.984 0.179 0.511
O 0.081 0.261 0.881
O 0.091 0.888 0.095
O 0.363 0.544 0.885
O 0.753 0.627 0.219
O 0.992 0.624 0.618
O 0.386 0.349 0.318
O 0.457 0.928 0.469
O 0.049 0.179 0.199
O 0.495 0.347 0.668
O 0.528 0.045 0.089
O 0.722 0.839 0.885
Zn has 4 O at 1.90–2.13 Å; B has 4 O at 1.43–1.50 Å; P has 4 O at 1.49–1.60 Å.
Volume 11.11 Å³/atom. Energy +2.6 meV/atom.
By those neighbours, the Zn polyhedra share corners with one another and form chains; no two B share an anion; no two P share an anion. All the bonds between cations and anions together form a three-dimensional network.

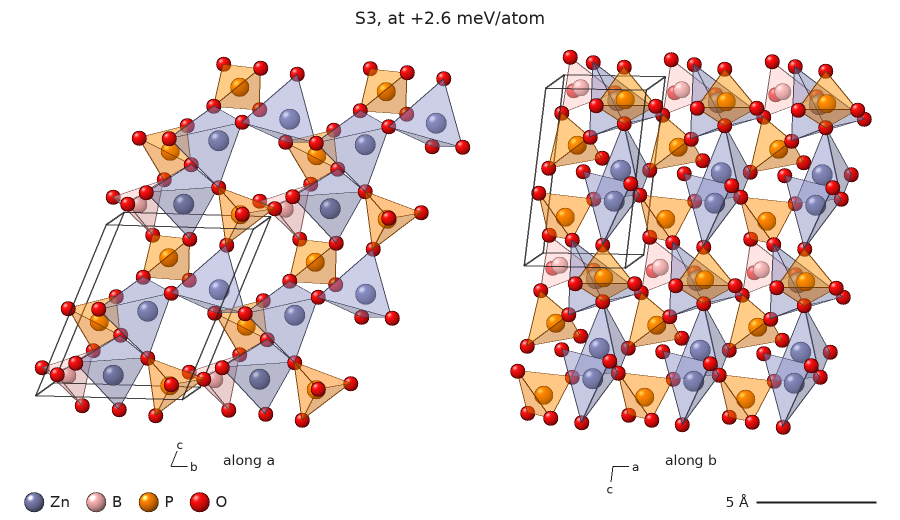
S3, at +2.6 meV/atom, seen along a (left) and along b (right), with its conventional cell outlined. Polyhedra are drawn round Zn, B and P.

S4, with 38 atoms in the cell that was calculated:
Pc; a 4.495, b 14.492, c 6.668, α 90.0, β 103.6, γ 90.0
Zn 2a 0.339 0.269 0.460
Zn 2a 0.136 0.966 0.228
Zn 2a 0.247 0.464 0.703
B 2a 0.771 0.249 0.097
P 2a 0.187 0.748 0.360
P 2a 0.680 0.901 0.806
P 2a 0.763 0.407 0.319
O 2a 0.923 0.970 0.920
O 2a 0.211 0.163 0.752
O 2a 0.864 0.159 0.180
O 2a 0.566 0.159 0.458
O 2a 0.433 0.953 0.655
O 2a 0.437 0.261 0.065
O 2a 0.873 0.266 0.910
O 2a 0.027 0.475 0.400
O 2a 0.230 0.671 0.212
O 2a 0.930 0.682 0.753
O 2a 0.613 0.625 0.986
O 2a 0.541 0.448 0.136
Zn has 4 O at 1.90–2.15 Å; B has 4 O at 1.43–1.51 Å; P has 4 O at 1.49–1.60 Å.
Volume 11.11 Å³/atom. Energy +3.9 meV/atom.
By those neighbours, the Zn polyhedra share corners with one another and form chains; no two B share an anion; no two P share an anion. All the bonds between cations and anions together form a three-dimensional network.

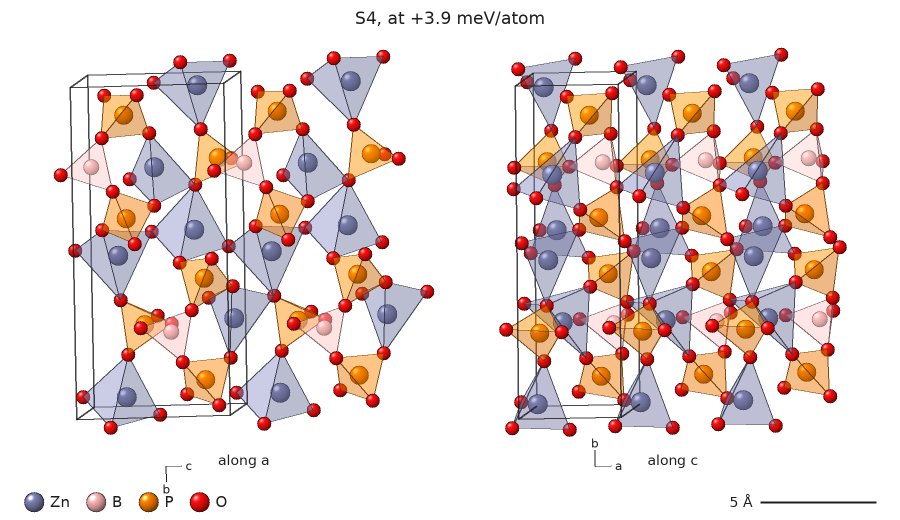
S4, at +3.9 meV/atom, seen along a (left) and along c (right), with its conventional cell outlined. Polyhedra are drawn round Zn, B and P.

S5, with 38 atoms in the cell that was calculated:
Cc; a 6.728, b 14.360, c 8.933, α 90.0, β 103.1, γ 90.0
Zn 4a 0.014 0.488 0.700
Zn 4a 0.748 0.224 0.597
Zn 4a 0.284 0.291 0.655
B 4a 0.654 0.497 0.923
P 4a 0.920 0.005 0.629
P 4a 0.837 0.337 0.892
P 4a 0.397 0.146 0.899
O 4a 0.992 0.287 0.531
O 4a 0.320 0.063 0.992
O 4a 0.974 0.022 0.976
O 4a 0.438 0.236 0.512
O 4a 0.275 0.429 0.663
O 4a 0.542 0.103 0.813
O 4a 0.004 0.386 0.837
O 4a 0.676 0.295 0.763
O 4a 0.725 0.406 0.981
O 4a 0.222 0.199 0.800
O 4a 0.122 0.002 0.755
O 4a 0.814 0.096 0.622
Zn has 4 O at 1.89–2.14 Å; B has 4 O at 1.44–1.49 Å; P has 4 O at 1.48–1.61 Å.
Volume 11.06 Å³/atom. Energy +4.6 meV/atom.
By those neighbours, the Zn polyhedra share corners with one another and form chains; no two B share an anion; no two P share an anion. All the bonds between cations and anions together form a three-dimensional network.

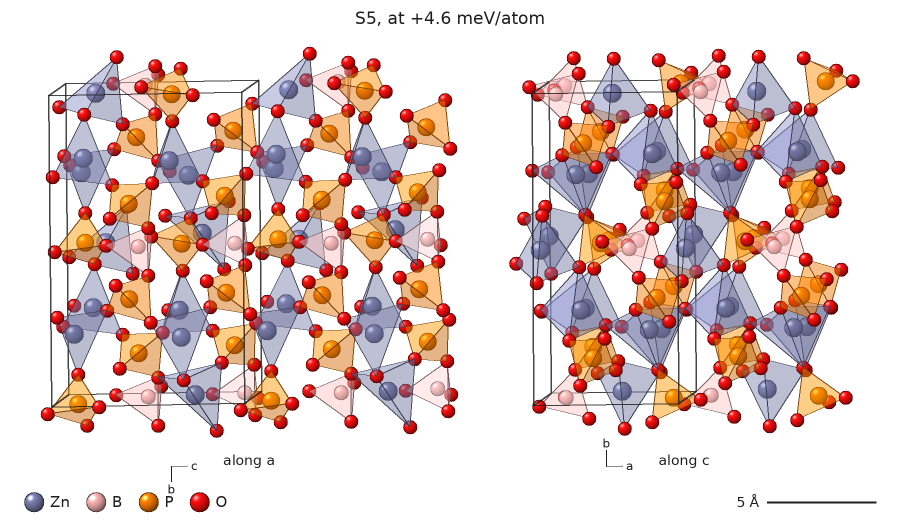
S5, at +4.6 meV/atom, seen along a (left) and along c (right), with its conventional cell outlined. Polyhedra are drawn round Zn, B and P.

S6, with 38 atoms in the cell that was calculated:
Cc; a 6.813, b 14.264, c 8.864, α 90.0, β 102.4, γ 90.0
Zn 4a 0.018 0.486 0.697
Zn 4a 0.739 0.226 0.579
Zn 4a 0.292 0.293 0.659
B 4a 0.658 0.497 0.922
P 4a 0.928 0.007 0.629
P 4a 0.834 0.336 0.887
P 4a 0.409 0.146 0.903
O 4a 0.009 0.291 0.538
O 4a 0.330 0.060 0.991
O 4a 0.984 0.026 0.978
O 4a 0.432 0.238 0.507
O 4a 0.283 0.433 0.668
O 4a 0.541 0.105 0.804
O 4a 0.004 0.387 0.839
O 4a 0.681 0.295 0.753
O 4a 0.719 0.404 0.977
O 4a 0.235 0.205 0.816
O 4a 0.127 0.005 0.755
O 4a 0.829 0.100 0.615
Zn has 4 O at 1.89–2.16 Å; B has 4 O at 1.44–1.50 Å; P has 4 O at 1.48–1.61 Å.
Volume 11.07 Å³/atom. Energy +4.9 meV/atom.
By those neighbours, the Zn polyhedra share corners with one another and form chains; no two B share an anion; no two P share an anion. All the bonds between cations and anions together form a three-dimensional network.

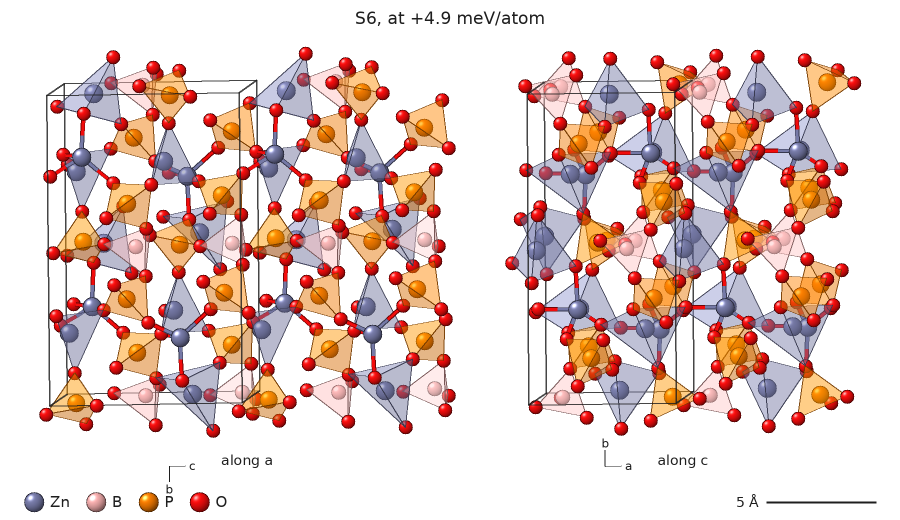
S6, at +4.9 meV/atom, seen along a (left) and along c (right), with its conventional cell outlined. Polyhedra are drawn round Zn, B and P where four to nine neighbours enclose it.

S7, with 38 atoms in the cell that was calculated:
P1; a 6.613, b 8.368, c 9.043, α 111.9, β 102.5, γ 106.4
Zn 0.588 0.212 0.821
Zn 0.653 0.593 0.345
Zn 0.975 0.446 0.692
Zn 0.188 0.715 0.303
Zn 0.037 0.120 0.861
Zn 0.448 0.963 0.154
B 0.529 0.709 0.861
B 0.040 0.181 0.372
P 0.981 0.897 0.071
P 0.836 0.316 0.190
P 0.362 0.510 0.009
P 0.480 0.399 0.581
P 0.265 0.825 0.698
P 0.753 0.006 0.496
O 0.123 0.391 0.876
O 0.839 0.233 0.010
O 0.126 0.034 0.028
O 0.397 0.524 0.710
O 0.041 0.324 0.322
O 0.447 0.703 0.002
O 0.878 0.524 0.254
O 0.616 0.211 0.199
O 0.358 0.561 0.190
O 0.518 0.415 0.976
O 0.767 0.748 0.916
O 0.652 0.351 0.680
O 0.521 0.956 0.375
O 0.302 0.758 0.531
O 0.585 0.499 0.494
O 0.908 0.995 0.220
O 0.486 0.858 0.838
O 0.921 0.189 0.498
O 0.269 0.026 0.758
O 0.063 0.690 0.704
O 0.760 0.064 0.679
O 0.843 0.856 0.443
O 0.271 0.213 0.458
O 0.126 0.801 0.127
Zn has 4 or 5 O at 1.87–2.22 Å (uncounted ones from 2.29); B has 4 O at 1.43–1.51 Å; P has 4 O at 1.48–1.61 Å.
Volume 10.93 Å³/atom. Energy +6.0 meV/atom.
By those neighbours, the Zn polyhedra share corners and edges with one another and form chains; no two B share an anion; no two P share an anion. All the bonds between cations and anions together form a three-dimensional network.

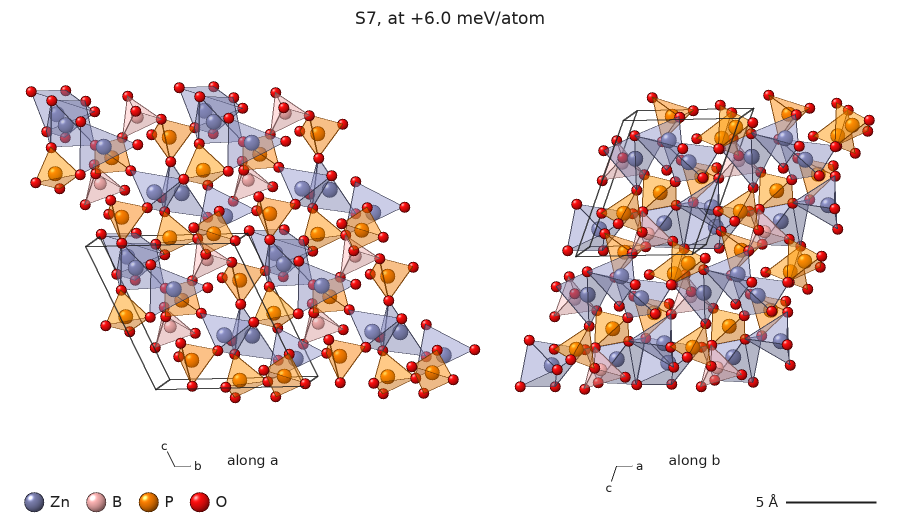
S7, at +6.0 meV/atom, seen along a (left) and along b (right), with its conventional cell outlined. Polyhedra are drawn round Zn, B and P.

S8, with 57 atoms in the cell that was calculated:
P1; a 6.609, b 8.430, c 11.948, α 98.7, β 93.9, γ 106.7
Zn 0.694 0.273 0.878
Zn 0.424 0.505 0.248
Zn 0.064 0.566 0.780
Zn 0.986 0.609 0.214
Zn 0.872 0.818 0.575
Zn 0.414 0.883 0.131
Zn 0.424 0.942 0.539
Zn 0.162 0.152 0.890
Zn 0.740 0.244 0.446
B 0.576 0.735 0.917
B 0.917 0.091 0.243
B 0.251 0.396 0.580
P 0.959 0.881 0.053
P 0.704 0.259 0.139
P 0.264 0.507 0.004
P 0.295 0.209 0.385
P 0.103 0.591 0.463
P 0.701 0.845 0.343
P 0.617 0.533 0.722
P 0.412 0.916 0.792
P 0.943 0.179 0.670
O 0.072 0.504 0.928
O 0.780 0.243 0.024
O 0.102 0.012 0.001
O 0.493 0.604 0.813
O 0.889 0.248 0.227
O 0.503 0.123 0.151
O 0.691 0.439 0.178
O 0.092 0.791 0.116
O 0.211 0.502 0.126
O 0.362 0.371 0.961
O 0.790 0.747 0.964
O 0.750 0.441 0.780
O 0.501 0.769 0.256
O 0.168 0.572 0.343
O 0.452 0.361 0.356
O 0.834 0.957 0.142
O 0.267 0.556 0.549
O 0.785 0.039 0.337
O 0.125 0.777 0.509
O 0.881 0.480 0.469
O 0.640 0.836 0.464
O 0.867 0.762 0.318
O 0.136 0.105 0.282
O 0.436 0.688 0.009
O 0.743 0.166 0.595
O 0.512 0.896 0.684
O 0.768 0.668 0.676
O 0.165 0.261 0.480
O 0.561 0.893 0.893
O 0.100 0.364 0.668
O 0.410 0.100 0.826
O 0.188 0.799 0.786
O 0.914 0.178 0.796
O 0.050 0.049 0.631
O 0.456 0.398 0.631
O 0.424 0.101 0.429
Zn has 4 or 5 O at 1.87–2.25 Å; B has 4 O at 1.42–1.51 Å; P has 4 O at 1.48–1.61 Å.
Volume 10.98 Å³/atom. Energy +6.0 meV/atom.
By those neighbours, the Zn polyhedra share corners and edges with one another and form chains; no two B share an anion; no two P share an anion. All the bonds between cations and anions together form a three-dimensional network.

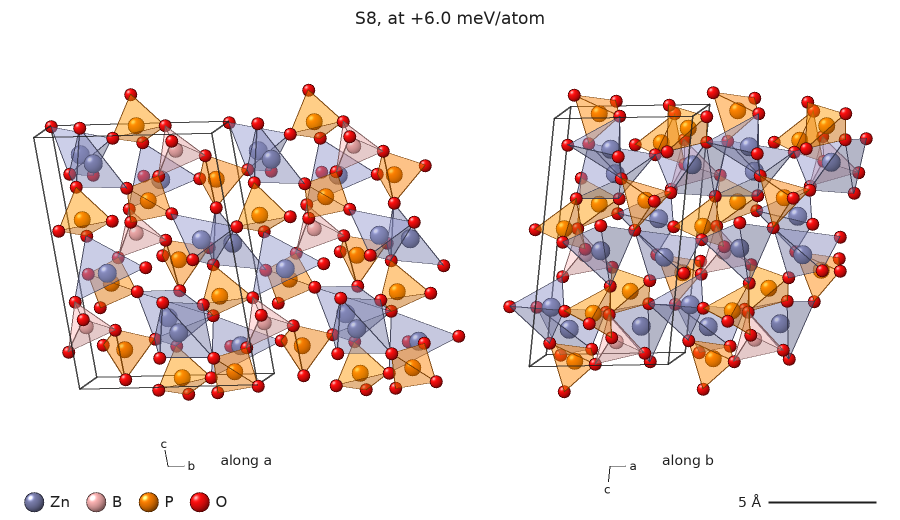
S8, at +6.0 meV/atom, seen along a (left) and along b (right), with its conventional cell outlined. Polyhedra are drawn round Zn, B and P.

S9, with 38 atoms in the cell that was calculated:
Cc; a 7.025, b 14.464, c 8.799, α 90.0, β 100.7, γ 90.0
Zn 4a 0.007 0.476 0.690
Zn 4a 0.670 0.187 0.648
Zn 4a 0.276 0.298 0.666
B 4a 0.660 0.499 0.925
P 4a 0.934 0.006 0.634
P 4a 0.828 0.338 0.898
P 4a 0.412 0.145 0.897
O 4a 0.034 0.303 0.526
O 4a 0.495 0.113 0.345
O 4a 0.995 0.032 0.986
O 4a 0.421 0.232 0.522
O 4a 0.285 0.438 0.677
O 4a 0.529 0.100 0.782
O 4a 0.684 0.295 0.768
O 4a 0.715 0.408 0.982
O 4a 0.248 0.203 0.814
O 4a 0.124 0.004 0.757
O 4a 0.853 0.101 0.609
O 4a 0.333 0.059 0.984
Zn has 4 O at 1.86–2.09 Å; B has 4 O at 1.44–1.51 Å; P has 4 O at 1.49–1.61 Å.
Volume 11.56 Å³/atom. Energy +6.1 meV/atom.
By those neighbours, the Zn polyhedra share corners with one another and form chains; no two B share an anion; no two P share an anion. All the bonds between cations and anions together form a three-dimensional network.

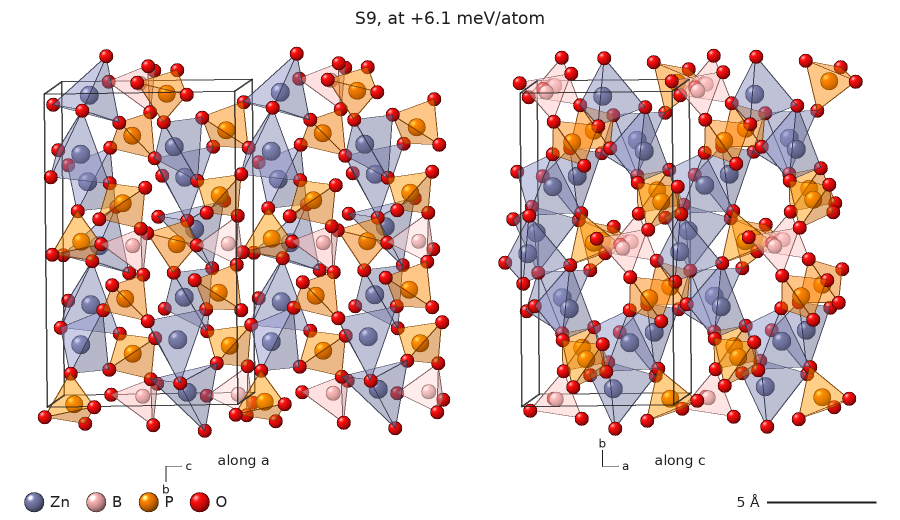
S9, at +6.1 meV/atom, seen along a (left) and along c (right), with its conventional cell outlined. Polyhedra are drawn round Zn, B and P.

S10, with 19 atoms in the cell that was calculated:
Cm; a 6.675, b 14.422, c 4.500, α 90.0, β 104.4, γ 90.0
Zn 2a 0.474 0.000 0.333
Zn 4b 0.716 0.783 0.188
B 2a 0.100 0.000 0.778
P 2a 0.857 0.000 0.187
P 4b 0.313 0.846 0.720
O 4b 0.411 0.773 0.967
O 4b 0.224 0.583 0.219
O 4b 0.723 0.580 0.910
O 4b 0.973 0.608 0.587
O 4b 0.141 0.800 0.482
O 2a 0.063 0.000 0.440
O 2a 0.907 0.000 0.872
Zn has 4 O at 1.94–2.21 Å; B has 4 O at 1.45–1.48 Å; P has 4 O at 1.50–1.58 Å.
Volume 11.04 Å³/atom. Energy +7.8 meV/atom.
By those neighbours, the Zn polyhedra share corners with one another and form sheets; no two B share an anion; no two P share an anion. All the bonds between cations and anions together form a three-dimensional network.

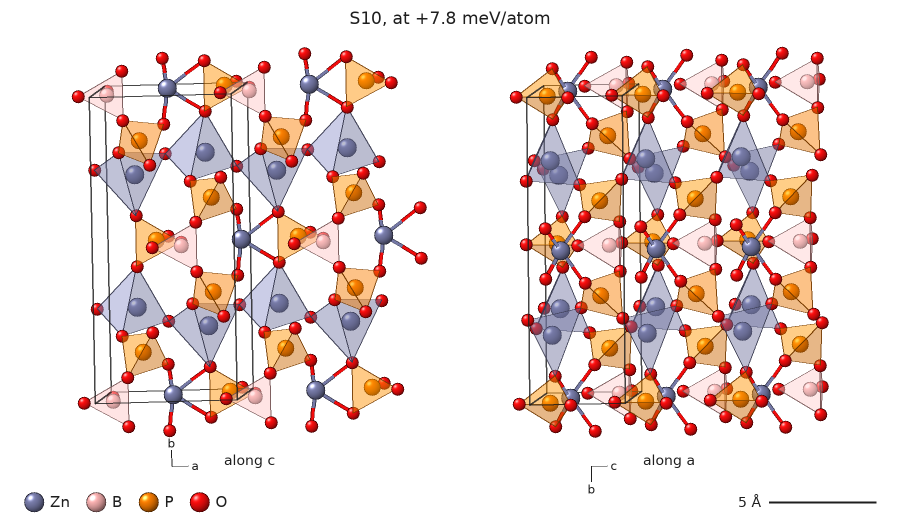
S10, at +7.8 meV/atom, seen along c (left) and along a (right), with its conventional cell outlined. Polyhedra are drawn round Zn, B and P where four to nine neighbours enclose it.

S11, with 38 atoms in the cell that was calculated:
Pc; a 4.503, b 14.555, c 6.592, α 90.0, β 103.7, γ 90.0
Zn 2a 0.608 0.271 0.987
Zn 2a 0.692 0.537 0.239
Zn 2a 0.731 0.036 0.605
B 2a 0.185 0.249 0.346
P 2a 0.767 0.747 0.081
P 2a 0.183 0.407 0.123
P 2a 0.265 0.901 0.632
O 2a 0.917 0.474 0.044
O 2a 0.022 0.683 0.685
O 2a 0.082 0.731 0.033
O 2a 0.723 0.328 0.734
O 2a 0.335 0.622 0.453
O 2a 0.404 0.448 0.310
O 2a 0.517 0.264 0.374
O 2a 0.031 0.966 0.507
O 2a 0.100 0.158 0.274
O 2a 0.740 0.838 0.180
O 2a 0.390 0.162 0.990
O 2a 0.522 0.957 0.776
Zn has 4 O at 1.87–2.15 Å; B has 4 O at 1.43–1.51 Å; P has 4 O at 1.49–1.60 Å.
Volume 11.05 Å³/atom. Energy +8.2 meV/atom.
By those neighbours, the Zn polyhedra share corners with one another and form chains; no two B share an anion; no two P share an anion. All the bonds between cations and anions together form a three-dimensional network.

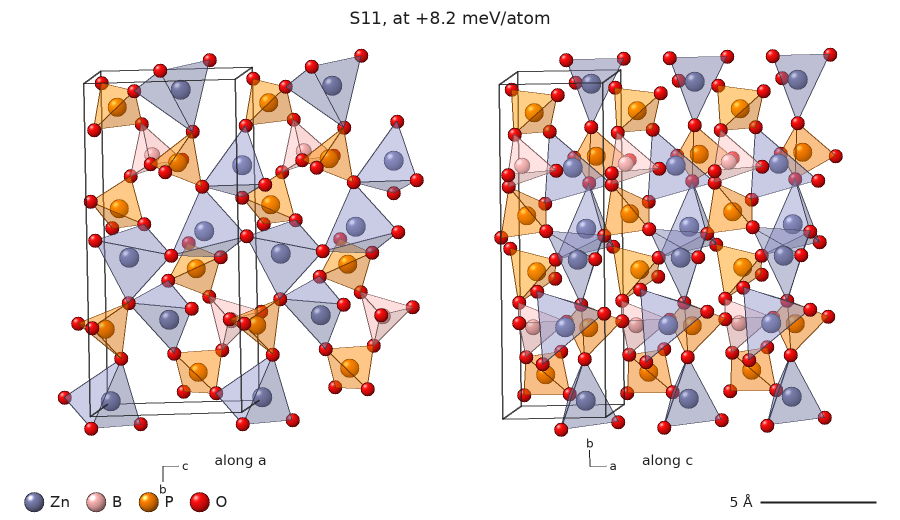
S11, at +8.2 meV/atom, seen along a (left) and along c (right), with its conventional cell outlined. Polyhedra are drawn round Zn, B and P.

S12, with 57 atoms in the cell that was calculated:
P1; a 7.058, b 9.076, c 9.998, α 98.3, β 92.5, γ 96.3
Zn 0.201 0.684 0.727
Zn 0.344 0.334 0.980
Zn 0.760 0.256 0.756
Zn 0.878 0.372 0.366
Zn 0.062 0.993 0.657
Zn 0.418 0.948 0.442
Zn 0.534 0.025 0.058
Zn 0.715 0.698 0.336
Zn 0.058 0.598 0.123
B 0.300 0.414 0.473
B 0.967 0.065 0.149
B 0.624 0.729 0.819
P 0.975 0.845 0.932
P 0.180 0.334 0.703
P 0.494 0.981 0.748
P 0.648 0.520 0.591
P 0.853 0.021 0.387
P 0.156 0.670 0.419
P 0.325 0.199 0.255
P 0.489 0.672 0.057
P 0.867 0.301 0.045
O 0.322 0.552 0.076
O 0.473 0.805 0.755
O 0.717 0.650 0.706
O 0.710 0.323 0.945
O 0.016 0.700 0.973
O 0.437 0.057 0.881
O 0.101 0.484 0.734
O 0.358 0.324 0.788
O 0.220 0.304 0.549
O 0.694 0.034 0.713
O 0.431 0.528 0.561
O 0.421 0.220 0.124
O 0.022 0.207 0.717
O 0.144 0.493 0.418
O 0.389 0.344 0.356
O 0.351 0.997 0.631
O 0.687 0.371 0.622
O 0.102 0.736 0.557
O 0.793 0.178 0.404
O 0.032 0.003 0.466
O 0.879 0.967 0.233
O 0.354 0.729 0.384
O 0.105 0.185 0.229
O 0.073 0.864 0.801
O 0.689 0.906 0.418
O 0.809 0.142 0.093
O 0.051 0.983 0.037
O 0.008 0.689 0.308
O 0.389 0.061 0.300
O 0.878 0.418 0.175
O 0.429 0.828 0.080
O 0.661 0.654 0.145
O 0.532 0.630 0.903
O 0.059 0.304 0.988
O 0.757 0.847 0.904
O 0.743 0.545 0.458
Zn has 4 O at 1.88–2.11 Å; B has 4 O at 1.42–1.51 Å; P has 4 O at 1.48–1.61 Å.
Volume 11.03 Å³/atom. Energy +8.4 meV/atom.
By those neighbours, the Zn polyhedra share corners with one another and form isolated groups; no two B share an anion; no two P share an anion. All the bonds between cations and anions together form a three-dimensional network.

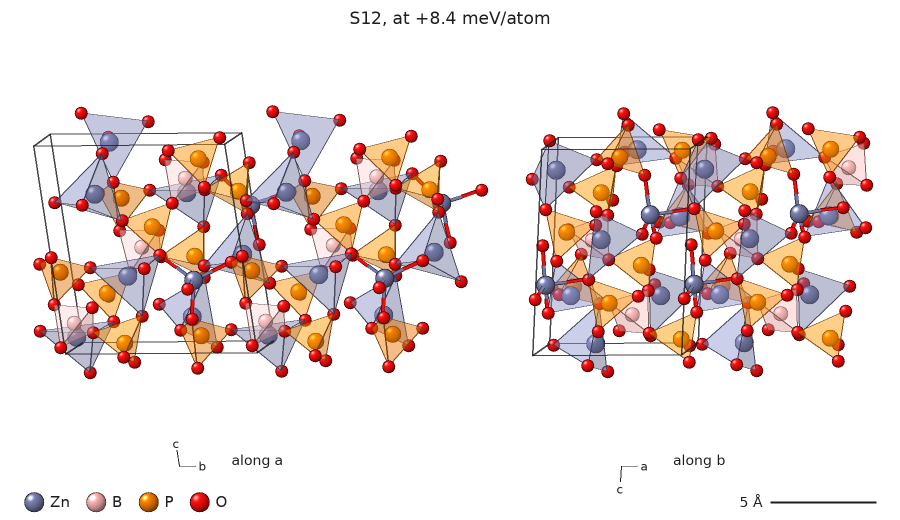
S12, at +8.4 meV/atom, seen along a (left) and along b (right), with its conventional cell outlined. Polyhedra are drawn round Zn, B and P where four to nine neighbours enclose it.

S13, with 19 atoms in the cell that was calculated:
P1; a 4.642, b 6.461, c 7.620, α 112.3, β 96.8, γ 92.5
Zn 0.298 0.400 0.013
Zn 0.792 0.165 0.521
Zn 0.755 0.659 0.477
B 0.250 0.875 0.936
P 0.750 0.080 0.901
P 0.241 0.483 0.631
P 0.244 0.835 0.278
O 0.023 0.400 0.445
O 0.162 0.757 0.053
O 0.086 0.080 0.974
O 0.969 0.857 0.372
O 0.697 0.982 0.683
O 0.392 0.627 0.284
O 0.160 0.338 0.740
O 0.561 0.487 0.612
O 0.164 0.731 0.736
O 0.431 0.052 0.352
O 0.565 0.939 0.978
O 0.701 0.325 0.990
Zn has 5 or 6 O at 1.92–2.33 Å; B has 4 O at 1.44–1.50 Å; P has 4 O at 1.49–1.59 Å.
Volume 11.01 Å³/atom. Energy +8.5 meV/atom.
By those neighbours, the Zn polyhedra share corners and edges with one another and form sheets; no two B share an anion; no two P share an anion. All the bonds between cations and anions together form a three-dimensional network.

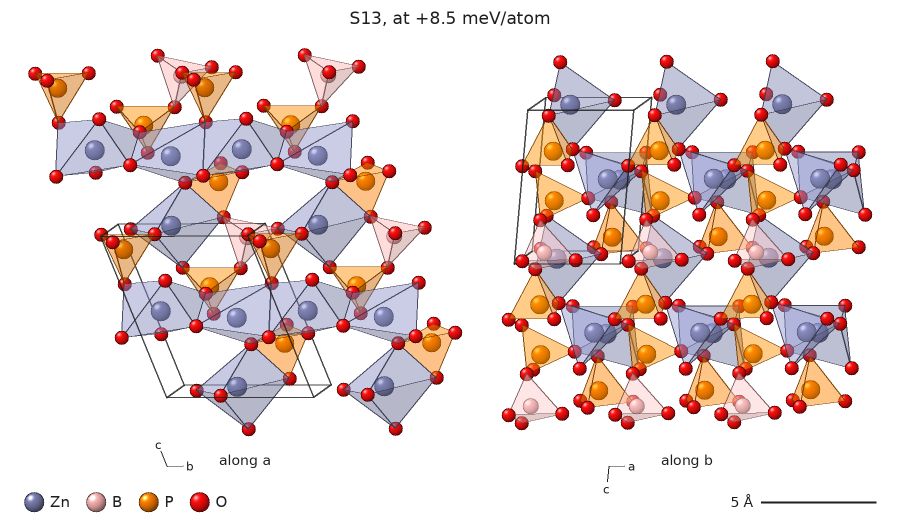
S13, at +8.5 meV/atom, seen along a (left) and along b (right), with its conventional cell outlined. Polyhedra are drawn round Zn, B and P.

S14, with 38 atoms in the cell that was calculated:
P1; a 7.234, b 7.908, c 8.727, α 85.5, β 79.1, γ 62.9
Zn 0.490 0.055 0.295
Zn 0.898 0.566 0.438
Zn 0.380 0.577 0.367
Zn 0.545 0.967 0.803
Zn 0.986 0.594 0.827
Zn 0.472 0.432 0.952
B 0.153 0.006 0.067
B 0.152 0.995 0.571
P 0.967 0.944 0.356
P 0.155 0.335 0.107
P 0.550 0.718 0.083
P 0.919 0.025 0.860
P 0.274 0.281 0.583
P 0.501 0.667 0.622
O 0.387 0.343 0.444
O 0.387 0.894 0.997
O 0.026 0.941 0.003
O 0.641 0.521 0.493
O 0.139 0.970 0.233
O 0.591 0.793 0.221
O 0.387 0.224 0.128
O 0.004 0.412 0.254
O 0.094 0.202 0.028
O 0.448 0.585 0.140
O 0.047 0.729 0.382
O 0.754 0.040 0.315
O 0.163 0.484 0.984
O 0.307 0.795 0.536
O 0.970 0.038 0.505
O 0.729 0.614 0.955
O 0.734 0.215 0.885
O 0.618 0.780 0.643
O 0.385 0.211 0.721
O 0.050 0.445 0.633
O 0.261 0.113 0.502
O 0.413 0.597 0.768
O 0.100 0.031 0.736
O 0.851 0.880 0.812
Zn has 4 or 5 O at 1.90–2.22 Å; B has 4 O at 1.43–1.53 Å; P has 4 O at 1.47–1.61 Å.
Volume 11.48 Å³/atom. Energy +8.8 meV/atom.
By those neighbours, the Zn polyhedra share corners with one another and form isolated groups and sheets; no two B share an anion; no two P share an anion. All the bonds between cations and anions together form a three-dimensional network.

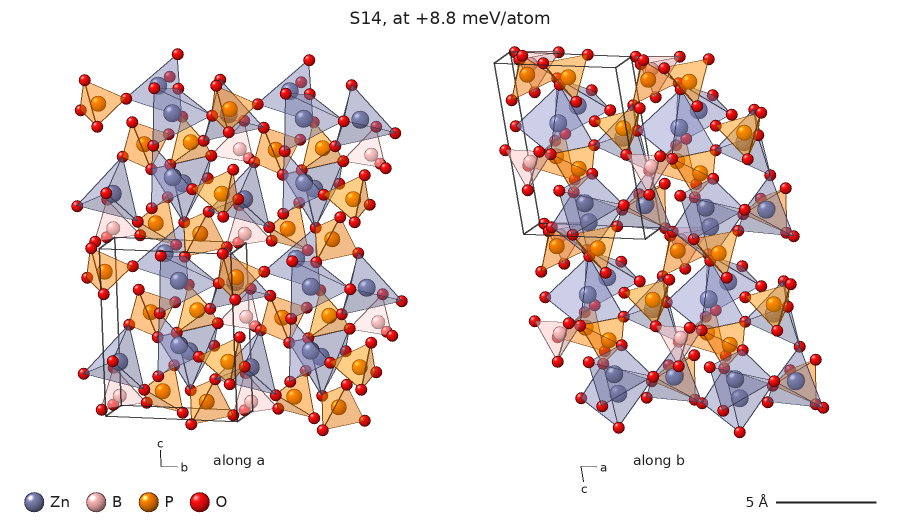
S14, at +8.8 meV/atom, seen along a (left) and along b (right), with its conventional cell outlined. Polyhedra are drawn round Zn, B and P.

S15, with 57 atoms in the cell that was calculated:
P1; a 4.520, b 12.266, c 12.282, α 105.3, β 99.9, γ 99.1
Zn 0.850 0.151 0.854
Zn 0.971 0.118 0.302
Zn 0.838 0.044 0.526
Zn 0.174 0.504 0.519
Zn 0.281 0.436 0.992
Zn 0.209 0.355 0.240
Zn 0.474 0.792 0.152
Zn 0.615 0.817 0.639
Zn 0.467 0.678 0.870
B 0.283 0.032 0.973
B 0.505 0.377 0.648
B 0.938 0.692 0.293
P 0.777 0.943 0.038
P 0.230 0.913 0.376
P 0.245 0.979 0.739
P 0.006 0.302 0.728
P 0.576 0.252 0.079
P 0.599 0.271 0.431
P 0.450 0.622 0.378
P 0.854 0.606 0.698
P 0.878 0.606 0.058
O 0.088 0.020 0.405
O 0.938 0.179 0.657
O 0.128 0.032 0.855
O 0.486 0.075 0.732
O 0.804 0.993 0.165
O 0.954 0.945 0.642
O 0.344 0.901 0.265
O 0.475 0.920 0.479
O 0.955 0.810 0.357
O 0.723 0.161 0.417
O 0.591 0.008 0.968
O 0.215 0.382 0.683
O 0.420 0.357 0.111
O 0.295 0.497 0.367
O 0.452 0.289 0.538
O 0.833 0.375 0.438
O 0.136 0.304 0.853
O 0.324 0.246 0.326
O 0.708 0.251 0.975
O 0.807 0.253 0.185
O 0.302 0.145 0.051
O 0.994 0.502 0.077
O 0.720 0.356 0.736
O 0.754 0.614 0.339
O 0.687 0.703 0.743
O 0.610 0.816 0.006
O 0.771 0.674 0.171
O 0.113 0.693 0.036
O 0.480 0.689 0.500
O 0.576 0.566 0.964
O 0.020 0.627 0.606
O 0.059 0.586 0.798
O 0.585 0.494 0.632
O 0.362 0.871 0.746
O 0.246 0.667 0.291
O 0.089 0.945 0.003
Zn has 4 or 5 O at 1.90–2.27 Å; B has 4 O at 1.43–1.50 Å; P has 4 O at 1.48–1.62 Å.
Volume 11.09 Å³/atom. Energy +9.0 meV/atom.
By those neighbours, the Zn polyhedra share corners and edges with one another and form chains; no two B share an anion; no two P share an anion. All the bonds between cations and anions together form a three-dimensional network.

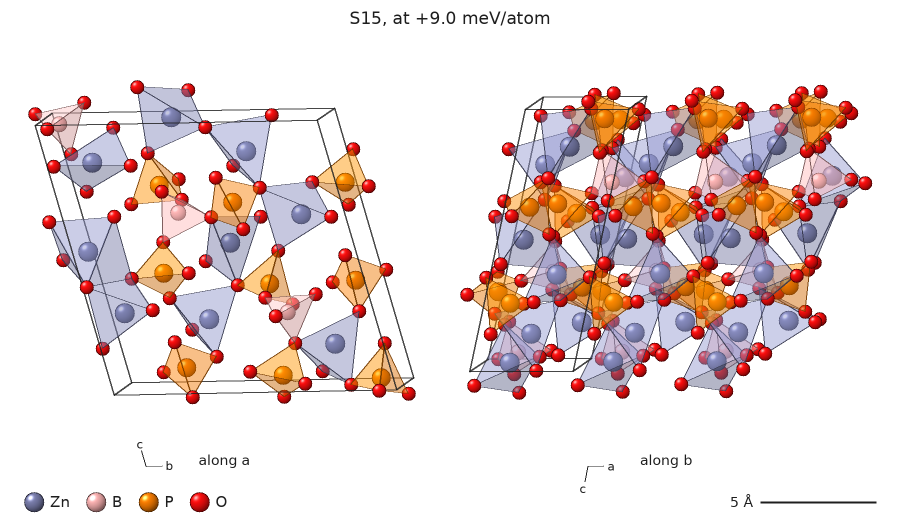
S15, at +9.0 meV/atom, seen along a (left) and along b (right), with its conventional cell outlined. Polyhedra are drawn round Zn, B and P.

S16, with 57 atoms in the cell that was calculated:
P1; a 4.500, b 12.082, c 12.919, α 67.8, β 82.9, γ 81.3
Zn 0.698 0.138 0.156
Zn 0.546 0.163 0.691
Zn 0.424 0.067 0.392
Zn 0.578 0.887 0.803
Zn 0.816 0.734 0.371
Zn 0.809 0.715 0.139
Zn 0.508 0.503 0.550
Zn 0.735 0.495 0.078
Zn 0.670 0.436 0.867
B 0.209 0.052 0.039
B 0.109 0.743 0.716
B 0.307 0.320 0.403
P 0.769 0.990 0.955
P 0.295 0.909 0.257
P 0.093 0.992 0.629
P 0.665 0.664 0.642
P 0.232 0.652 0.933
P 0.340 0.564 0.294
P 0.859 0.260 0.312
P 0.044 0.336 0.608
P 0.230 0.291 0.002
O 0.073 0.859 0.355
O 0.959 0.866 0.705
O 0.079 0.032 0.953
O 0.830 0.087 0.601
O 0.798 0.139 0.308
O 0.302 0.009 0.704
O 0.431 0.016 0.265
O 0.553 0.817 0.244
O 0.117 0.964 0.148
O 0.258 0.970 0.528
O 0.537 0.055 0.022
O 0.684 0.028 0.836
O 0.009 0.622 0.036
O 0.212 0.441 0.330
O 0.977 0.700 0.643
O 0.063 0.660 0.270
O 0.770 0.857 0.009
O 0.516 0.569 0.384
O 0.366 0.766 0.913
O 0.476 0.544 0.952
O 0.056 0.663 0.832
O 0.533 0.588 0.183
O 0.433 0.750 0.684
O 0.620 0.676 0.523
O 0.702 0.335 0.611
O 0.065 0.171 0.043
O 0.179 0.236 0.359
O 0.970 0.393 0.978
O 0.623 0.535 0.714
O 0.404 0.278 0.100
O 0.095 0.468 0.573
O 0.162 0.250 0.717
O 0.205 0.286 0.517
O 0.434 0.304 0.898
O 0.634 0.290 0.400
O 0.854 0.355 0.200
Zn has 4 or 5 O at 1.84–2.26 Å; B has 4 O at 1.42–1.54 Å; P has 4 O at 1.47–1.63 Å.
Volume 11.25 Å³/atom. Energy +9.4 meV/atom.
By those neighbours, the Zn polyhedra share corners and edges with one another and form isolated groups; no two B share an anion; no two P share an anion. All the bonds between cations and anions together form a three-dimensional network.

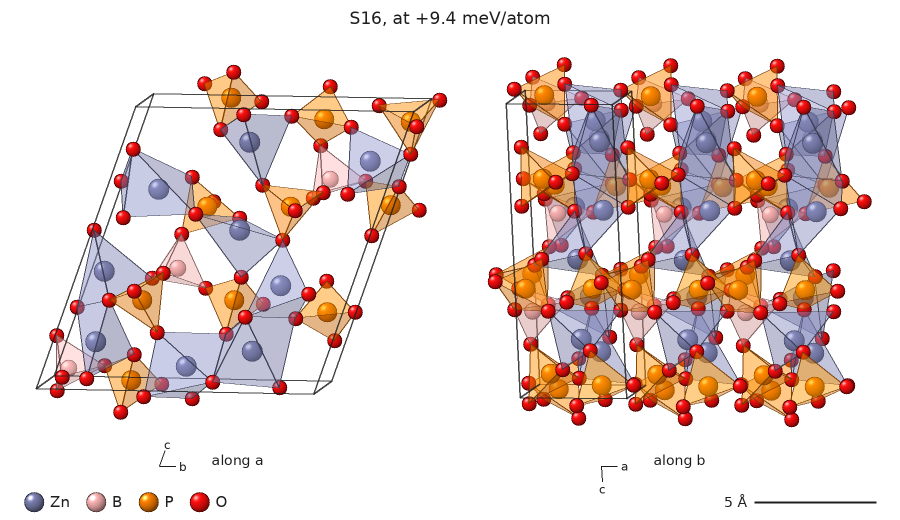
S16, at +9.4 meV/atom, seen along a (left) and along b (right), with its conventional cell outlined. Polyhedra are drawn round Zn, B and P.

S17, with 57 atoms in the cell that was calculated:
P1; a 4.504, b 12.154, c 12.528, α 107.3, β 98.9, γ 98.2
Zn 0.836 0.804 0.141
Zn 0.785 0.309 0.148
Zn 0.721 0.537 0.017
Zn 0.478 0.161 0.865
Zn 0.635 0.648 0.786
Zn 0.559 0.883 0.706
Zn 0.904 0.430 0.469
Zn 0.336 0.942 0.471
Zn 0.200 0.174 0.423
B 0.298 0.954 0.060
B 0.769 0.289 0.727
B 0.634 0.609 0.371
P 0.786 0.031 0.981
P 0.227 0.713 0.957
P 0.108 0.348 0.954
P 0.257 0.379 0.663
P 0.945 0.072 0.628
P 0.916 0.708 0.588
P 0.121 0.675 0.284
P 0.360 0.371 0.316
P 0.599 0.024 0.278
O 0.922 0.623 0.917
O 0.829 0.282 0.845
O 0.111 0.005 0.988
O 0.932 0.400 0.047
O 0.969 0.659 0.161
O 0.271 0.253 0.971
O 0.472 0.685 0.037
O 0.337 0.734 0.856
O 0.132 0.829 0.034
O 0.318 0.445 0.935
O 0.599 0.946 0.028
O 0.763 0.156 0.039
O 0.677 0.965 0.598
O 0.679 0.701 0.480
O 0.444 0.297 0.703
O 0.754 0.744 0.692
O 0.645 0.008 0.854
O 0.006 0.591 0.578
O 0.164 0.074 0.732
O 0.089 0.062 0.524
O 0.792 0.180 0.645
O 0.173 0.810 0.605
O 0.979 0.388 0.722
O 0.451 0.497 0.687
O 0.018 0.367 0.312
O 0.330 0.017 0.178
O 0.421 0.628 0.282
O 0.455 0.050 0.384
O 0.117 0.323 0.535
O 0.687 0.905 0.255
O 0.493 0.300 0.388
O 0.410 0.339 0.196
O 0.531 0.498 0.392
O 0.860 0.123 0.292
O 0.920 0.595 0.332
O 0.161 0.802 0.351
Zn has 4 or 5 O at 1.86–2.22 Å; B has 4 O at 1.42–1.51 Å; P has 4 O at 1.48–1.62 Å.
Volume 11.12 Å³/atom. Energy +9.5 meV/atom.
By those neighbours, the Zn polyhedra share corners and edges with one another and form sheets; no two B share an anion; no two P share an anion. All the bonds between cations and anions together form a three-dimensional network.

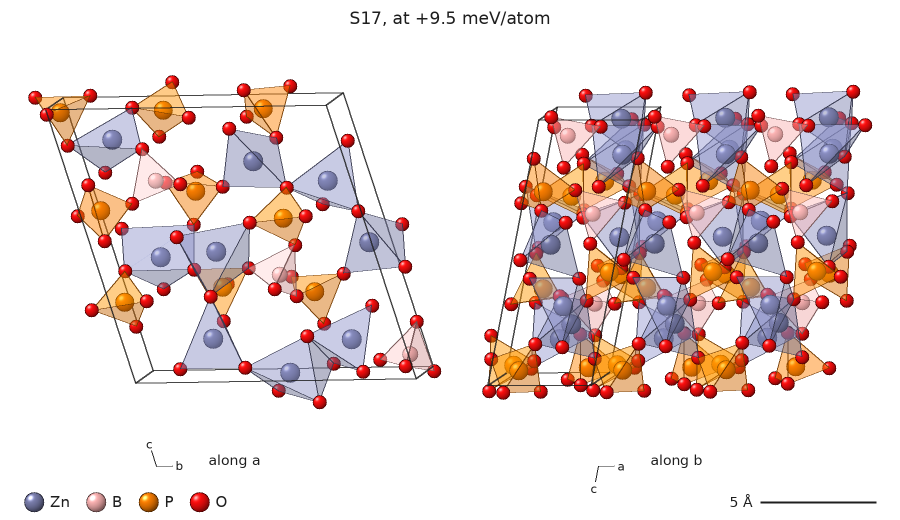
S17, at +9.5 meV/atom, seen along a (left) and along b (right), with its conventional cell outlined. Polyhedra are drawn round Zn, B and P.

S18, with 38 atoms in the cell that was calculated:
Cc; a 7.273, b 13.886, c 8.667, α 90.0, β 101.1, γ 90.0
Zn 4a 0.029 0.478 0.678
Zn 4a 0.677 0.215 0.523
Zn 4a 0.302 0.300 0.651
B 4a 0.154 0.003 0.963
P 4a 0.935 0.026 0.678
P 4a 0.808 0.335 0.857
P 4a 0.418 0.144 0.891
O 4a 0.052 0.312 0.524
O 4a 0.337 0.055 0.977
O 4a 0.109 0.011 0.119
O 4a 0.397 0.239 0.482
O 4a 0.294 0.443 0.675
O 4a 0.493 0.105 0.754
O 4a 0.983 0.388 0.831
O 4a 0.686 0.291 0.715
O 4a 0.677 0.403 0.929
O 4a 0.263 0.219 0.834
O 4a 0.011 0.053 0.852
O 4a 0.842 0.109 0.586
Zn has 4 O at 1.90–2.07 Å; B has 4 O at 1.44–1.50 Å; P has 4 O at 1.48–1.60 Å.
Volume 11.30 Å³/atom. Energy +9.6 meV/atom.
By those neighbours, the Zn polyhedra share corners with one another and form chains; no two B share an anion; no two P share an anion. All the bonds between cations and anions together form a three-dimensional network.

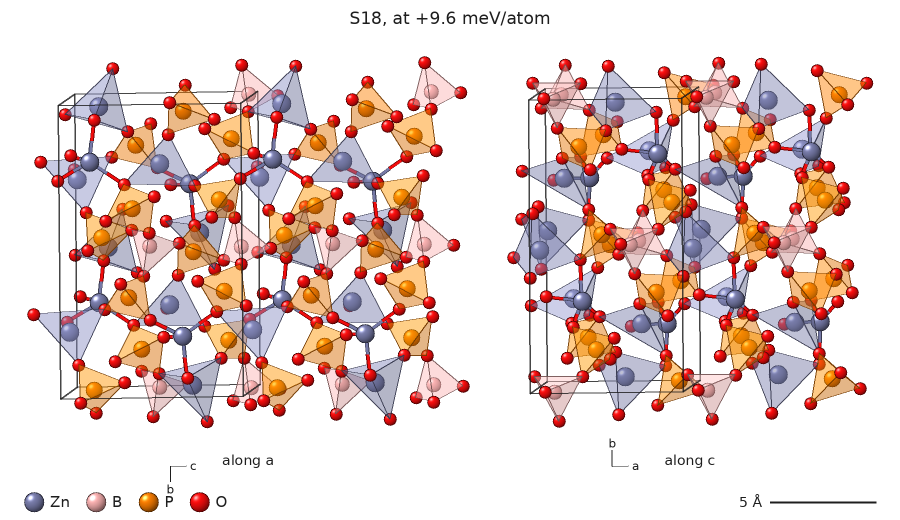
S18, at +9.6 meV/atom, seen along a (left) and along c (right), with its conventional cell outlined. Polyhedra are drawn round Zn, B and P where four to nine neighbours enclose it.

S19, with 38 atoms in the cell that was calculated:
P1; a 7.207, b 7.879, c 8.702, α 86.2, β 80.1, γ 63.9
Zn 0.452 0.036 0.694
Zn 0.513 0.575 0.550
Zn 0.015 0.409 0.669
Zn 0.517 0.921 0.192
Zn 0.657 0.418 0.126
Zn 0.166 0.379 0.133
B 0.845 0.011 0.924
B 0.835 0.999 0.430
P 0.073 0.982 0.633
P 0.493 0.337 0.881
P 0.729 0.720 0.906
P 0.036 0.045 0.147
P 0.442 0.284 0.406
P 0.830 0.671 0.398
O 0.263 0.393 0.529
O 0.601 0.777 0.374
O 0.030 0.966 0.992
O 0.826 0.518 0.516
O 0.148 0.125 0.679
O 0.600 0.794 0.776
O 0.387 0.213 0.859
O 0.566 0.418 0.736
O 0.699 0.212 0.960
O 0.945 0.565 0.850
O 0.895 0.977 0.759
O 0.252 0.793 0.604
O 0.362 0.473 0.017
O 0.889 0.807 0.477
O 0.958 0.071 0.493
O 0.619 0.659 0.049
O 0.974 0.259 0.130
O 0.392 0.206 0.270
O 0.736 0.894 0.989
O 0.550 0.413 0.348
O 0.600 0.110 0.493
O 0.976 0.599 0.249
O 0.854 0.025 0.262
O 0.243 0.940 0.196
Zn has 4 or 5 O at 1.89–2.24 Å (uncounted ones from 2.33); B has 4 O at 1.43–1.54 Å; P has 4 O at 1.48–1.61 Å.
Volume 11.50 Å³/atom. Energy +9.8 meV/atom.
By those neighbours, the Zn polyhedra share corners with one another and form chains; no two B share an anion; no two P share an anion. All the bonds between cations and anions together form a three-dimensional network.

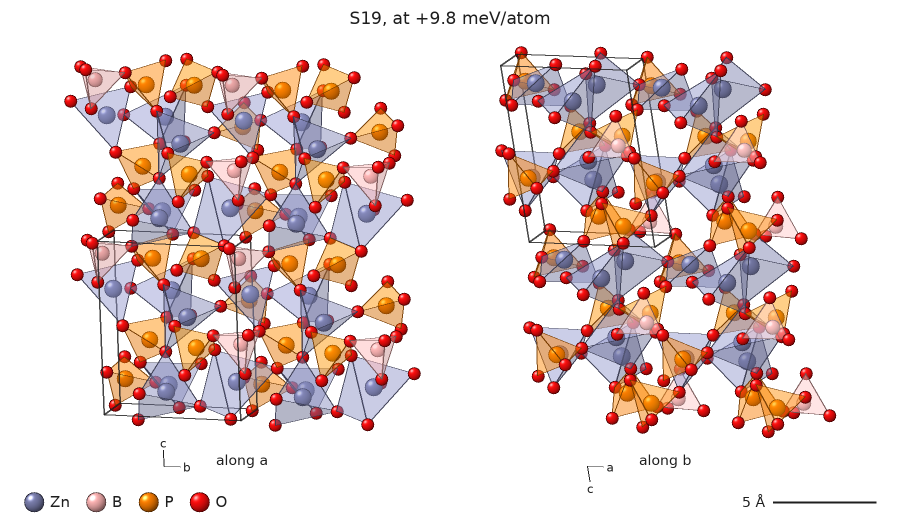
S19, at +9.8 meV/atom, seen along a (left) and along b (right), with its conventional cell outlined. Polyhedra are drawn round Zn, B and P.

S20, with 57 atoms in the cell that was calculated:
P1; a 4.506, b 12.263, c 12.329, α 105.3, β 99.3, γ 99.8
Zn 0.842 0.856 0.160
Zn 0.512 0.860 0.707
Zn 0.283 0.979 0.482
Zn 0.162 0.493 0.452
Zn 0.864 0.571 0.023
Zn 0.628 0.632 0.782
Zn 0.497 0.171 0.827
Zn 0.147 0.210 0.347
Zn 0.954 0.326 0.104
B 0.283 0.977 0.042
B 0.611 0.632 0.356
B 0.818 0.301 0.700
P 0.793 0.056 0.966
P 0.914 0.070 0.647
P 0.527 0.037 0.273
P 0.123 0.717 0.287
P 0.261 0.756 0.937
P 0.893 0.707 0.578
P 0.304 0.368 0.610
P 0.555 0.396 0.270
P 0.224 0.406 0.914
O 0.621 0.973 0.606
O 0.154 0.839 0.356
O 0.248 0.980 0.161
O 0.688 0.942 0.286
O 0.662 0.993 0.842
O 0.361 0.079 0.371
O 0.153 0.050 0.736
O 0.035 0.087 0.543
O 0.489 0.298 0.670
O 0.141 0.811 0.587
O 0.614 0.999 0.042
O 0.428 0.678 0.279
O 0.983 0.652 0.908
O 0.414 0.495 0.666
O 0.620 0.692 0.474
O 0.999 0.594 0.561
O 0.969 0.705 0.162
O 0.745 0.733 0.683
O 0.495 0.758 0.039
O 0.390 0.751 0.829
O 0.117 0.864 0.966
O 0.467 0.510 0.919
O 0.920 0.630 0.332
O 0.963 0.320 0.610
O 0.255 0.300 0.231
O 0.759 0.181 0.983
O 0.955 0.388 0.810
O 0.338 0.298 0.911
O 0.309 0.346 0.482
O 0.075 0.440 0.021
O 0.798 0.375 0.355
O 0.664 0.414 0.165
O 0.444 0.508 0.335
O 0.734 0.140 0.258
O 0.809 0.183 0.714
O 0.138 0.064 0.009
Zn has 4 O at 1.88–2.17 Å; B has 4 O at 1.43–1.51 Å; P has 4 O at 1.48–1.62 Å.
Volume 11.09 Å³/atom. Energy +9.8 meV/atom.
By those neighbours, the Zn polyhedra share corners with one another and form chains; no two B share an anion; no two P share an anion. All the bonds between cations and anions together form a three-dimensional network.

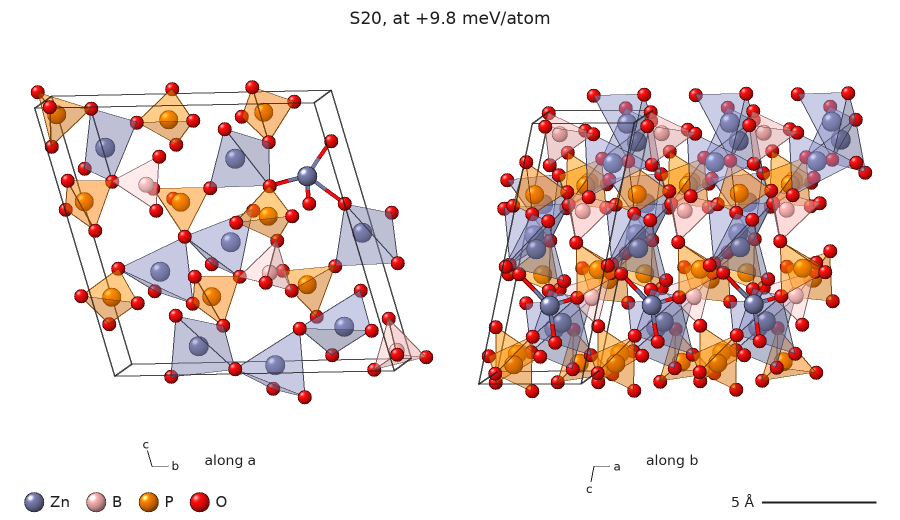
S20, at +9.8 meV/atom, seen along a (left) and along b (right), with its conventional cell outlined. Polyhedra are drawn round Zn, B and P where four to nine neighbours enclose it.

S21, with 38 atoms in the cell that was calculated:
P1; a 7.159, b 7.929, c 8.801, α 86.9, β 79.7, γ 65.1
Zn 0.462 0.046 0.683
Zn 0.513 0.627 0.636
Zn 0.031 0.409 0.650
Zn 0.523 0.918 0.190
Zn 0.699 0.407 0.120
Zn 0.180 0.365 0.156
B 0.839 0.014 0.919
B 0.851 0.989 0.420
P 0.072 0.988 0.632
P 0.493 0.330 0.893
P 0.729 0.719 0.892
P 0.052 0.029 0.134
P 0.466 0.277 0.398
P 0.818 0.671 0.396
O 0.288 0.386 0.522
O 0.593 0.787 0.375
O 0.029 0.960 0.980
O 0.811 0.530 0.522
O 0.153 0.129 0.671
O 0.582 0.799 0.771
O 0.395 0.206 0.856
O 0.580 0.411 0.755
O 0.693 0.206 0.973
O 0.944 0.584 0.820
O 0.879 0.001 0.753
O 0.240 0.796 0.619
O 0.352 0.465 0.023
O 0.898 0.800 0.465
O 0.979 0.057 0.483
O 0.632 0.641 0.028
O 0.002 0.239 0.121
O 0.397 0.190 0.276
O 0.730 0.892 0.978
O 0.579 0.391 0.326
O 0.619 0.104 0.485
O 0.955 0.582 0.247
O 0.873 0.009 0.253
O 0.262 0.919 0.170
Zn has 4 O at 1.88–2.13 Å; B has 4 O at 1.43–1.54 Å; P has 4 O at 1.47–1.61 Å.
Volume 11.73 Å³/atom. Energy +10.5 meV/atom.

S22, with 38 atoms in the cell that was calculated:
P1; a 6.980, b 7.995, c 8.972, α 65.0, β 68.4, γ 73.8
Zn 0.915 0.017 0.556
Zn 0.627 0.658 0.353
Zn 0.345 0.503 0.160
Zn 0.401 0.062 0.081
Zn 0.091 0.668 0.865
Zn 0.856 0.538 0.681
B 0.927 0.086 0.149
B 0.440 0.104 0.662
P 0.029 0.094 0.824
P 0.930 0.376 0.212
P 0.601 0.784 0.887
P 0.514 0.072 0.344
P 0.451 0.405 0.718
P 0.081 0.756 0.340
O 0.089 0.514 0.102
O 0.620 0.958 0.708
O 0.402 0.077 0.525
O 0.587 0.854 0.021
O 0.958 0.282 0.709
O 0.805 0.650 0.853
O 0.990 0.241 0.372
O 0.709 0.475 0.244
O 0.963 0.273 0.087
O 0.916 0.692 0.318
O 0.752 0.051 0.311
O 0.464 0.908 0.327
O 0.610 0.544 0.611
O 0.116 0.961 0.201
O 0.902 0.044 0.015
O 0.004 0.775 0.518
O 0.442 0.242 0.208
O 0.289 0.630 0.318
O 0.489 0.281 0.889
O 0.233 0.512 0.731
O 0.495 0.285 0.604
O 0.420 0.689 0.924
O 0.260 0.072 0.817
O 0.015 0.944 0.764
Zn has 4 O at 1.89–2.17 Å; B has 4 O at 1.42–1.51 Å; P has 4 O at 1.49–1.61 Å.
Volume 10.98 Å³/atom. Energy +10.6 meV/atom.

S23, with 57 atoms in the cell that was calculated:
P1; a 7.014, b 8.075, c 12.140, α 73.7, β 85.9, γ 72.8
Zn 0.549 0.890 0.719
Zn 0.843 0.155 0.595
Zn 0.822 0.675 0.529
Zn 0.179 0.192 0.397
Zn 0.393 0.466 0.275
Zn 0.478 0.062 0.184
Zn 0.822 0.553 0.054
Zn 0.185 0.841 0.916
Zn 0.139 0.357 0.867
B 0.919 0.910 0.255
B 0.597 0.260 0.918
B 0.261 0.589 0.584
P 0.274 0.804 0.365
P 0.241 0.253 0.626
P 0.678 0.085 0.402
P 0.945 0.145 0.041
P 0.887 0.572 0.293
P 0.378 0.467 0.040
P 0.612 0.482 0.706
P 0.573 0.933 0.957
P 0.019 0.761 0.730
O 0.657 0.922 0.493
O 0.457 0.142 0.638
O 0.054 0.063 0.950
O 0.044 0.838 0.360
O 0.227 0.447 0.545
O 0.722 0.029 0.284
O 0.125 0.175 0.559
O 0.139 0.266 0.738
O 0.478 0.231 0.384
O 0.189 0.823 0.756
O 0.339 0.712 0.492
O 0.650 0.665 0.675
O 0.383 0.330 0.159
O 0.106 0.449 0.312
O 0.736 0.381 0.627
O 0.716 0.186 0.028
O 0.890 0.766 0.219
O 0.390 0.355 0.949
O 0.777 0.502 0.221
O 0.791 0.582 0.407
O 0.179 0.612 0.023
O 0.845 0.154 0.429
O 0.005 0.027 0.164
O 0.312 0.991 0.328
O 0.980 0.607 0.823
O 0.781 0.807 0.981
O 0.381 0.697 0.285
O 0.386 0.511 0.689
O 0.587 0.118 0.875
O 0.062 0.697 0.615
O 0.456 0.874 0.879
O 0.454 0.963 0.063
O 0.831 0.924 0.701
O 0.551 0.541 0.027
O 0.670 0.390 0.833
O 0.995 0.324 0.023
Zn has 4 O at 1.88–2.20 Å; B has 4 O at 1.41–1.51 Å; P has 4 O at 1.48–1.61 Å.
Volume 11.05 Å³/atom. Energy +10.7 meV/atom.

S24, with 38 atoms in the cell that was calculated:
Cc; a 16.260, b 4.739, c 13.391, α 90.0, β 114.9, γ 90.0
Zn 4a 0.027 0.632 0.873
Zn 4a 0.053 0.396 0.643
Zn 4a 0.365 0.598 0.787
B 4a 0.224 0.029 0.981
P 4a 0.063 0.907 0.509
P 4a 0.212 0.534 0.863
P 4a 0.878 0.605 0.654
O 4a 0.239 0.322 0.958
O 4a 0.277 0.022 0.597
O 4a 0.107 0.528 0.799
O 4a 0.929 0.492 0.591
O 4a 0.127 0.983 0.957
O 4a 0.566 0.916 0.012
O 4a 0.973 0.029 0.424
O 4a 0.087 0.019 0.623
O 4a 0.911 0.466 0.771
O 4a 0.253 0.471 0.783
O 4a 0.244 0.830 0.911
O 4a 0.892 0.918 0.676
Zn has 4 or 5 O at 1.90–2.26 Å; B has 4 O at 1.44–1.48 Å; P has 4 O at 1.50–1.57 Å.
Volume 12.31 Å³/atom. Energy +10.7 meV/atom.

S25, with 57 atoms in the cell that was calculated:
P1; a 7.751, b 9.105, c 10.213, α 81.1, β 77.9, γ 67.5
Zn 0.254 0.298 0.805
Zn 0.365 0.411 0.274
Zn 0.787 0.367 0.033
Zn 0.197 0.099 0.240
Zn 0.969 0.619 0.177
Zn 0.099 0.642 0.681
Zn 0.520 0.731 0.337
Zn 0.732 0.907 0.510
Zn 0.078 0.001 0.569
B 0.425 0.798 0.885
B 0.705 0.402 0.591
B 0.799 0.996 0.978
P 0.774 0.386 0.318
P 0.349 0.528 0.968
P 0.782 0.713 0.944
P 0.462 0.717 0.633
P 0.115 0.774 0.367
P 0.590 0.050 0.230
P 0.125 0.049 0.964
P 0.667 0.130 0.730
P 0.075 0.368 0.544
O 0.861 0.554 0.028
O 0.264 0.488 0.862
O 0.977 0.007 0.914
O 0.527 0.748 0.752
O 0.302 0.711 0.944
O 0.565 0.769 0.969
O 0.241 0.502 0.110
O 0.558 0.436 0.959
O 0.834 0.825 0.015
O 0.723 0.082 0.099
O 0.969 0.286 0.258
O 0.062 0.234 0.935
O 0.547 0.904 0.219
O 0.010 0.778 0.259
O 0.637 0.380 0.231
O 0.146 0.001 0.107
O 0.137 0.936 0.381
O 0.396 0.188 0.232
O 0.996 0.745 0.504
O 0.320 0.650 0.349
O 0.675 0.048 0.351
O 0.142 0.425 0.404
O 0.521 0.539 0.615
O 0.765 0.560 0.308
O 0.126 0.190 0.568
O 0.475 0.161 0.699
O 0.245 0.787 0.647
O 0.708 0.335 0.466
O 0.716 0.282 0.706
O 0.857 0.459 0.578
O 0.669 0.065 0.879
O 0.816 0.009 0.634
O 0.154 0.424 0.646
O 0.863 0.710 0.798
O 0.311 0.970 0.869
O 0.547 0.801 0.509
Zn has 4 or 5 O at 1.88–2.30 Å (uncounted ones from 2.37); B has 4 O at 1.43–1.50 Å; P has 4 O at 1.48–1.58 Å.
Volume 11.38 Å³/atom. Energy +11.1 meV/atom.

The lowest state's formation energy from the elements is -2.341 eV per atom. It lies at +27.3 meV/atom against the lowest mixture of the competing phases that were tried. At 0 K in this potential, Zn3BP3O12 is unstable against decomposition into BPO4 and Zn3P2O8. In this potential, at 100, 200, 300, 450, 600, 750 and 900 K Zn3BP3O12 is unstable, and would split into BPO4 and Zn3P2O8.
